# Permittivity and Born charges: Rb3Sb5Br28, polymorph S1

The nominal charges in Rb3Sb5Br28 are Rb +1, Sb +5 and Br -1.

## The electrons' response

A steady field polarises the electrons while the nuclei stay where they are. Density-functional perturbation theory gives that response, local fields included, here in r²SCAN in our DFT code, starting from a mesh of 3×3×3 k-points. The cell is the one that was relaxed for the vibrations, in r²SCAN+rVV10, and the axes are its Cartesian ones. The gap in this run is 0.91 eV.

It returned the following, as our script lays it out, with the sites numbered from 0 in the order Br1, Br2, Br3, Br4, Br5, Br6, Br7, Br8, Br9, Br10, Br11, Br12, Br13, Br14, Br15, Br16, Br17, Br18, Br19, Br20, Br21, Br22, Br23, Br24, Br25, Br26, Br27, Br28, Rb1, Rb2, Rb3, Sb1, Sb2, Sb3, Sb4, Sb5.

```
  ε∞ (high-frequency dielectric tensor):
        4.488769    -0.103378     0.096588
       -0.103378     4.205980    -0.344074
        0.096588    -0.344074     4.308168
  Born effective charges Z* (e; rows j = field, columns β = displacement):
    site 0:
         -1.964157    -0.412542     0.564993
         -0.206833    -0.616053     0.223876
          0.393400     0.235070    -0.365992
    site 1:
         -0.349642     0.327587     0.421653
         -0.028946    -0.937572    -0.615897
          0.028774    -0.863786    -1.707101
    site 2:
         -1.092875     0.259763    -0.237555
          0.069743    -1.474697     0.434612
         -0.213265     0.493630    -1.203178
    site 3:
         -0.952924     0.329723     0.132870
          0.210743    -0.658775    -0.139249
          0.361485    -0.334511    -1.014190
    site 4:
         -0.638183    -0.199096     0.070995
         -0.044937    -0.931920     0.354811
         -0.029831     0.469915    -1.251439
    site 5:
         -1.786962     0.703107    -0.230784
          0.928264    -0.895501     0.015158
         -0.504644     0.179051    -0.721679
    site 6:
         -0.858600    -0.458939     0.229474
         -0.844530    -1.284579     0.437243
          0.749546     0.697789    -0.840772
    site 7:
         -0.885394    -0.228641    -0.111517
         -0.266475    -0.674415    -0.177536
         -0.372715    -0.215123    -0.910929
    site 8:
         -0.798886     0.089374    -0.118944
         -0.050447    -0.942229     0.236429
         -0.079772     0.170145    -1.102556
    site 9:
         -0.613425     0.113240     0.318732
          0.227428    -0.709419     0.023510
          0.838644    -0.289974    -1.515670
    site 10:
         -0.638470    -0.229378     0.396470
         -0.068499    -0.961220     0.431724
          0.280446     0.410289    -0.575336
    site 11:
         -0.995958    -0.445336    -0.175774
         -0.734699    -1.278661    -0.352158
          0.010069     0.028370    -0.710892
    site 12:
         -0.754553    -0.117804    -0.003279
         -0.126248    -0.272640    -0.216931
          0.058896    -0.058512    -0.806616
    site 13:
         -0.963523    -0.143308    -0.223179
         -0.123473    -0.846842    -0.257527
         -0.416004    -0.352111    -0.816112
    site 14:
         -0.707887    -0.196414     0.077725
         -0.324570    -1.546656     0.556133
          0.077850     0.403430    -0.465833
    site 15:
         -0.785152     0.072331     0.290179
          0.043652    -0.718300    -0.219681
          0.206153    -0.201384    -0.700147
    site 16:
         -1.102762    -0.213390    -0.418603
          0.152660    -0.477640     0.444280
         -0.836716     0.112896    -1.413398
    site 17:
         -1.097368     0.700429    -0.406971
          0.906035    -1.034079     0.544571
         -0.301807     0.301807    -0.495905
    site 18:
         -0.739904     0.496965    -0.880053
          0.675239    -0.584907     0.658698
         -0.714811     0.601861    -0.746025
    site 19:
          1.306607    -0.551449     1.508979
         -0.986148    -0.153514    -0.647477
          1.227435    -0.280190     0.743026
    site 20:
         -0.917358    -0.359813    -0.122478
         -0.216556    -0.584512    -0.156938
         -0.186946    -0.311464    -0.901749
    site 21:
         -1.093238    -0.076187    -0.266686
         -0.138507    -0.636326    -0.330834
         -0.342121    -0.163163    -0.781305
    site 22:
         -1.034090     0.245636     0.292939
          0.497800    -0.860975    -0.415274
          0.145553    -0.081537    -0.751140
    site 23:
         -1.030620     0.331411     0.387277
          0.227152    -0.772759    -0.240756
          0.282332    -0.301488    -0.941937
    site 24:
         -0.844782     0.002414     0.346646
          0.130760    -0.597666    -0.338330
          0.116566    -0.178367    -0.810726
    site 25:
          2.605363     0.054014    -0.365464
          0.527518    -0.390747     0.079336
         -0.776558     0.119095    -0.205614
    site 26:
         -0.939705    -0.157694    -0.341477
         -0.120579    -0.695531    -0.247200
         -0.304792    -0.145229    -0.868472
    site 27:
         -1.263682     0.020450     0.329267
         -0.345062    -0.223767    -0.227146
          0.700492    -0.292194    -0.478615
    site 28:
          1.279824    -0.031744     0.027572
          0.062829     1.373812    -0.044476
         -0.048087    -0.066315     1.322873
    site 29:
          1.389770     0.040292     0.010535
          0.081378     1.182876     0.087708
          0.033727     0.084283     1.272044
    site 30:
          1.368429    -0.067385    -0.029488
         -0.013501     1.210540     0.076080
         -0.022938     0.033906     1.206459
    site 31:
          3.687215     0.433953    -0.570983
          0.064658     3.911654    -0.125124
          0.220834    -0.261141     4.113285
    site 32:
          2.405747    -0.522544    -0.631538
          0.186150     2.947300     0.036460
         -0.946263     0.260615     3.308260
    site 33:
          4.491194    -0.351429    -0.584877
         -0.376525     4.564253     0.135671
          0.271975    -0.276560     3.696505
    site 34:
          3.919876     0.136412     0.188909
          0.183250     3.840132     0.453449
          0.004184    -0.243320     4.359894
    site 35:
          2.396073     0.405990     0.124434
         -0.158725     2.731334    -0.477213
          0.088909     0.314214     3.080979
  Z* charge neutrality: 0.00172147 e pre-enforcement
  ε∞ is read to err by 0.010806, Z* by 0.024205 e
```

This build chooses its own k-points for the field. Its relative estimates, times the values, put the error of ε∞ at 0.0108 and that of the charges at 0.0242 e.

The principal values of the electronic permittivity ε∞ are 3.909, 4.395 and 4.699, with a mean of 4.334. Their square roots, 1.977, 2.096 and 2.168, are the refractive indices well below the gap and above the vibrations.

## Born charges

A Born charge Z*(αβ) is the dipole along α that appears for each Å that the atom moves along β, which is also the force along β in a field along α. The charges have to sum to zero over the cell. Our DFT code's raw ones missed that by 0.0017 e, which it took off itself. The printed tensors come to the following in e, for one atom of each site:

| Site | Atoms | Mean | Principal values of the symmetric part |
| --- | --- | --- | --- |
| Br1 | 1 | -0.982 | -2.18 -0.59 -0.18 |
| Br2 | 1 | -0.998 | -2.20 -0.49 -0.31 |
| Br3 | 1 | -1.257 | -1.91 -1.04 -0.82 |
| Br4 | 1 | -0.875 | -1.40 -0.74 -0.48 |
| Br5 | 1 | -0.941 | -1.54 -0.73 -0.55 |
| Br6 | 1 | -1.135 | -2.35 -0.68 -0.37 |
| Br7 | 1 | -0.995 | -2.18 -0.46 -0.35 |
| Br8 | 1 | -0.824 | -1.30 -0.67 -0.51 |
| Br9 | 1 | -0.948 | -1.26 -0.83 -0.75 |
| Br10 | 1 | -0.946 | -1.83 -0.70 -0.31 |
| Br11 | 1 | -0.725 | -1.37 -0.62 -0.19 |
| Br12 | 1 | -0.995 | -1.77 -0.69 -0.52 |
| Br13 | 1 | -0.611 | -0.84 -0.78 -0.21 |
| Br14 | 1 | -0.875 | -1.39 -0.77 -0.47 |
| Br15 | 1 | -0.907 | -1.80 -0.64 -0.28 |
| Br16 | 1 | -0.735 | -1.09 -0.69 -0.43 |
| Br17 | 1 | -0.998 | -1.93 -0.74 -0.32 |
| Br18 | 1 | -0.876 | -2.06 -0.34 -0.22 |
| Br19 | 1 | -0.690 | -2.05 -0.08 0.06 |
| Br20 | 1 | 0.632 | -0.53 -0.28 2.70 |
| Br21 | 1 | -0.801 | -1.27 -0.76 -0.38 |
| Br22 | 1 | -0.837 | -1.35 -0.73 -0.43 |
| Br23 | 1 | -0.882 | -1.48 -0.64 -0.53 |
| Br24 | 1 | -0.915 | -1.53 -0.65 -0.57 |
| Br25 | 1 | -0.751 | -1.16 -0.69 -0.41 |
| Br26 | 1 | 0.670 | -0.53 -0.21 2.74 |
| Br27 | 1 | -0.835 | -1.32 -0.64 -0.54 |
| Br28 | 1 | -0.655 | -1.52 -0.53 0.08 |
| Rb1 | 1 | 1.326 | 1.28 1.29 1.41 |
| Rb2 | 1 | 1.282 | 1.12 1.30 1.42 |
| Rb3 | 1 | 1.262 | 1.15 1.25 1.39 |
| Sb1 | 1 | 3.904 | 3.52 3.84 4.35 |
| Sb2 | 1 | 2.887 | 1.94 2.90 3.82 |
| Sb3 | 1 | 4.251 | 3.64 4.21 4.90 |
| Sb4 | 1 | 4.040 | 3.71 3.99 4.41 |
| Sb5 | 1 | 2.736 | 2.33 2.77 3.11 |

The mean Born charges are -0.77 on Br (nominally -1), +1.29 on Rb (nominally +1) and +3.56 on Sb (nominally +5). A Born charge differs from the ion's own charge because electrons shift along the bonds as their lengths change. The nominal charges are only those assumed for the formula, and needn't be the ions' own.

## The lattice's part

In a slow field the ions move too, along the modes that were calculated for the vibrations at Γ. A mode with the mass-weighted eigenvector e has the dipole p(α) = Σ Z*(αβ) e(β)/√m, summed over the atoms, and adds 4π(e²/4πε₀) p(α) p(β)/(V ω²) to the permittivity, where e²/4πε₀ = 14.400 eV Å.

For the mode that adds most, at 63 cm⁻¹ (A), |p|² is 0.02978 e²/amu, ω² is 0.01449 eV/Å²/amu and V is 1239.52 Å³. So it adds 4π × 14.400 × 0.02978/(1239.52 × 0.01449) = 0.300 to the trace, or 0.100 to the mean. All the real modes that carry a dipole follow.

| cm⁻¹ | Symmetry | Dipole p (e/√amu) | Δε xx | yy | zz | yz | xz | xy | Mean |
| --- | --- | --- | --- | --- | --- | --- | --- | --- | --- |
| 13.7 | A | -0.0046 0.0043 -0.0229 | 0.004 | 0.004 | 0.110 | -0.021 | 0.022 | -0.004 | 0.039 |
| 17.3 | A | 0.0067 -0.0006 -0.0434 | 0.006 | 0.000 | 0.249 | 0.003 | -0.039 | -0.001 | 0.085 |
| 22.0 | A | -0.0303 0.0011 0.0219 | 0.075 | 0.000 | 0.039 | 0.002 | -0.054 | -0.003 | 0.038 |
| 24.4 | A | 0.0073 -0.0269 -0.0370 | 0.004 | 0.048 | 0.091 | 0.066 | -0.018 | -0.013 | 0.048 |
| 25.1 | A | 0.0260 -0.0316 0.0151 | 0.043 | 0.063 | 0.014 | -0.030 | 0.025 | -0.052 | 0.040 |
| 26.6 | A | -0.0232 0.0245 -0.0295 | 0.030 | 0.034 | 0.049 | -0.040 | 0.038 | -0.032 | 0.038 |
| 28.2 | A | -0.0390 -0.0134 0.0306 | 0.076 | 0.009 | 0.047 | -0.021 | -0.060 | 0.026 | 0.044 |
| 28.7 | A | 0.0424 0.0127 -0.0018 | 0.086 | 0.008 | 0.000 | -0.001 | -0.004 | 0.026 | 0.031 |
| 31.2 | A | 0.0197 0.0326 -0.0554 | 0.016 | 0.043 | 0.125 | -0.074 | -0.044 | 0.026 | 0.061 |
| 31.8 | A | -0.0073 -0.0135 0.0434 | 0.002 | 0.007 | 0.074 | -0.023 | -0.012 | 0.004 | 0.028 |
| 33.2 | A | 0.0075 -0.0005 0.0239 | 0.002 | 0.000 | 0.021 | 0.000 | 0.006 | 0.000 | 0.008 |
| 33.8 | A | 0.0245 -0.0401 -0.0397 | 0.021 | 0.056 | 0.055 | 0.055 | -0.034 | -0.034 | 0.044 |
| 35.3 | A | 0.0405 0.0231 -0.0183 | 0.052 | 0.017 | 0.011 | -0.013 | -0.024 | 0.030 | 0.027 |
| 37.3 | A | -0.0617 -0.0066 0.0135 | 0.108 | 0.001 | 0.005 | -0.003 | -0.024 | 0.012 | 0.038 |
| 37.9 | A | 0.0002 -0.0081 0.0208 | 0.000 | 0.002 | 0.012 | -0.005 | 0.000 | 0.000 | 0.005 |
| 38.4 | A | -0.0436 -0.0340 0.0295 | 0.051 | 0.031 | 0.023 | -0.027 | -0.035 | 0.040 | 0.035 |
| 39.8 | A | 0.0265 -0.0032 -0.0204 | 0.018 | 0.000 | 0.010 | 0.002 | -0.013 | -0.002 | 0.009 |
| 40.9 | A | -0.0562 0.0264 0.0065 | 0.075 | 0.017 | 0.001 | 0.004 | -0.009 | -0.035 | 0.031 |
| 41.7 | A | 0.0676 -0.0116 0.0170 | 0.104 | 0.003 | 0.007 | -0.005 | 0.026 | -0.018 | 0.038 |
| 42.4 | A | -0.0132 -0.0167 0.0494 | 0.004 | 0.006 | 0.054 | -0.018 | -0.014 | 0.005 | 0.021 |
| 43.7 | A | -0.0216 0.0608 -0.0136 | 0.010 | 0.077 | 0.004 | -0.017 | 0.006 | -0.027 | 0.030 |
| 45.4 | A | 0.0765 -0.0586 -0.0022 | 0.113 | 0.066 | 0.000 | 0.002 | -0.003 | -0.086 | 0.060 |
| 46.2 | A | -0.0171 -0.0121 0.0380 | 0.005 | 0.003 | 0.027 | -0.009 | -0.012 | 0.004 | 0.012 |
| 46.7 | A | 0.0566 -0.0120 -0.0090 | 0.058 | 0.003 | 0.001 | 0.002 | -0.009 | -0.012 | 0.021 |
| 47.7 | A | -0.0097 -0.0094 0.0301 | 0.002 | 0.002 | 0.016 | -0.005 | -0.005 | 0.002 | 0.006 |
| 48.0 | A | -0.0410 0.0187 -0.0096 | 0.029 | 0.006 | 0.002 | -0.003 | 0.007 | -0.013 | 0.012 |
| 49.8 | A | -0.1015 0.0346 -0.0841 | 0.165 | 0.019 | 0.113 | -0.047 | 0.137 | -0.056 | 0.099 |
| 50.7 | A | 0.0269 -0.0436 0.0284 | 0.011 | 0.029 | 0.013 | -0.019 | 0.012 | -0.018 | 0.018 |
| 51.3 | A | 0.0592 -0.0244 -0.0138 | 0.053 | 0.009 | 0.003 | 0.005 | -0.012 | -0.022 | 0.022 |
| 51.9 | A | 0.0409 0.0541 0.0921 | 0.025 | 0.043 | 0.125 | 0.073 | 0.056 | 0.033 | 0.064 |
| 54.4 | A | -0.0942 0.0700 0.0340 | 0.119 | 0.066 | 0.015 | 0.032 | -0.043 | -0.089 | 0.067 |
| 55.2 | A | 0.0340 -0.0186 0.0016 | 0.015 | 0.004 | 0.000 | 0.000 | 0.001 | -0.008 | 0.007 |
| 55.5 | A | -0.0390 -0.0379 -0.0602 | 0.020 | 0.018 | 0.047 | 0.029 | 0.030 | 0.019 | 0.028 |
| 56.2 | A | 0.0795 0.0113 -0.1232 | 0.079 | 0.002 | 0.191 | -0.017 | -0.123 | 0.011 | 0.091 |
| 57.7 | A | -0.0717 -0.0397 -0.0066 | 0.061 | 0.019 | 0.001 | 0.003 | 0.006 | 0.034 | 0.027 |
| 58.7 | A | -0.0825 0.0177 -0.0865 | 0.078 | 0.004 | 0.086 | -0.018 | 0.082 | -0.017 | 0.056 |
| 60.4 | A | -0.0043 -0.0920 -0.0009 | 0.000 | 0.092 | 0.000 | 0.001 | 0.000 | 0.004 | 0.031 |
| 60.9 | A | -0.0802 -0.0033 0.0353 | 0.069 | 0.000 | 0.013 | -0.001 | -0.030 | 0.003 | 0.027 |
| 62.0 | A | 0.0919 0.0992 0.0151 | 0.087 | 0.102 | 0.002 | 0.015 | 0.014 | 0.094 | 0.064 |
| 62.8 | A | -0.1431 -0.0019 0.0965 | 0.206 | 0.000 | 0.094 | -0.002 | -0.139 | 0.003 | 0.100 |
| 66.0 | A | -0.1056 0.0237 -0.0181 | 0.102 | 0.005 | 0.003 | -0.004 | 0.017 | -0.023 | 0.037 |
| 69.0 | A | 0.0234 -0.0568 -0.0017 | 0.005 | 0.027 | 0.000 | 0.001 | 0.000 | -0.011 | 0.010 |
| 72.6 | A | -0.0023 -0.0130 0.0052 | 0.000 | 0.001 | 0.000 | -0.001 | 0.000 | 0.000 | 0.001 |
| 74.5 | A | -0.0387 0.0183 0.0218 | 0.011 | 0.002 | 0.003 | 0.003 | -0.006 | -0.005 | 0.005 |
| 75.0 | A | -0.0095 -0.0651 0.0108 | 0.001 | 0.030 | 0.001 | -0.005 | -0.001 | 0.004 | 0.010 |
| 75.5 | A | 0.0282 -0.0374 0.0251 | 0.006 | 0.010 | 0.004 | -0.007 | 0.005 | -0.007 | 0.007 |
| 76.8 | A | -0.0324 -0.0238 -0.0048 | 0.007 | 0.004 | 0.000 | 0.001 | 0.001 | 0.005 | 0.004 |
| 78.6 | A | -0.0025 0.0296 -0.0392 | 0.000 | 0.006 | 0.010 | -0.007 | 0.001 | 0.000 | 0.005 |
| 79.7 | A | 0.0342 0.0109 -0.0408 | 0.007 | 0.001 | 0.010 | -0.003 | -0.009 | 0.002 | 0.006 |
| 81.3 | A | 0.0099 0.0015 -0.0191 | 0.001 | 0.000 | 0.002 | 0.000 | -0.001 | 0.000 | 0.001 |
| 82.6 | A | 0.0159 -0.0293 -0.0323 | 0.001 | 0.005 | 0.006 | 0.006 | -0.003 | -0.003 | 0.004 |
| 84.9 | A | -0.0009 0.0167 0.0129 | 0.000 | 0.002 | 0.001 | 0.001 | 0.000 | 0.000 | 0.001 |
| 85.5 | A | -0.0762 0.0208 0.0383 | 0.032 | 0.002 | 0.008 | 0.004 | -0.016 | -0.009 | 0.014 |
| 87.4 | A | -0.0293 0.0622 -0.0565 | 0.004 | 0.020 | 0.017 | -0.018 | 0.009 | -0.009 | 0.014 |
| 89.0 | A | 0.0881 0.0861 -0.0271 | 0.039 | 0.037 | 0.004 | -0.012 | -0.012 | 0.038 | 0.027 |
| 90.4 | A | 0.0334 -0.0449 -0.0120 | 0.005 | 0.010 | 0.001 | 0.003 | -0.002 | -0.007 | 0.005 |
| 92.7 | A | 0.0666 0.0329 0.0180 | 0.021 | 0.005 | 0.001 | 0.003 | 0.006 | 0.010 | 0.009 |
| 95.0 | A | -0.0234 0.0851 -0.0476 | 0.002 | 0.032 | 0.010 | -0.018 | 0.005 | -0.009 | 0.015 |
| 96.1 | A | -0.0195 0.0359 0.0020 | 0.002 | 0.006 | 0.000 | 0.000 | 0.000 | -0.003 | 0.002 |
| 100.4 | A | 0.0321 -0.0198 0.0129 | 0.004 | 0.002 | 0.001 | -0.001 | 0.002 | -0.003 | 0.002 |
| 100.9 | A | -0.0166 -0.0093 -0.0082 | 0.001 | 0.000 | 0.000 | 0.000 | 0.001 | 0.001 | 0.001 |
| 101.5 | A | 0.0791 0.0552 0.0335 | 0.024 | 0.012 | 0.004 | 0.007 | 0.010 | 0.017 | 0.013 |
| 103.1 | A | -0.0408 -0.0241 0.0543 | 0.006 | 0.002 | 0.011 | -0.005 | -0.008 | 0.004 | 0.006 |
| 104.4 | A | 0.0350 -0.0313 -0.0149 | 0.004 | 0.004 | 0.001 | 0.002 | -0.002 | -0.004 | 0.003 |
| 105.0 | A | -0.0722 -0.0540 -0.0314 | 0.019 | 0.010 | 0.004 | 0.006 | 0.008 | 0.014 | 0.011 |
| 107.1 | A | 0.1261 0.0510 -0.0676 | 0.055 | 0.009 | 0.016 | -0.012 | -0.030 | 0.022 | 0.027 |
| 107.6 | A | -0.0530 -0.0622 0.0328 | 0.010 | 0.013 | 0.004 | -0.007 | -0.006 | 0.011 | 0.009 |
| 108.3 | A | 0.0154 0.0284 -0.0389 | 0.001 | 0.003 | 0.005 | -0.004 | -0.002 | 0.001 | 0.003 |
| 109.6 | A | 0.0009 -0.0408 -0.0130 | 0.000 | 0.006 | 0.001 | 0.002 | 0.000 | 0.000 | 0.002 |
| 110.5 | A | 0.0267 0.0261 0.0249 | 0.002 | 0.002 | 0.002 | 0.002 | 0.002 | 0.002 | 0.002 |
| 112.5 | A | -0.0369 -0.1219 0.0578 | 0.004 | 0.047 | 0.010 | -0.022 | -0.007 | 0.014 | 0.020 |
| 114.6 | A | 0.0754 0.0703 -0.1654 | 0.017 | 0.015 | 0.083 | -0.035 | -0.038 | 0.016 | 0.038 |
| 115.8 | A | -0.0149 -0.0105 -0.0298 | 0.001 | 0.000 | 0.003 | 0.001 | 0.001 | 0.000 | 0.001 |
| 117.9 | A | 0.1933 -0.2105 0.0816 | 0.107 | 0.126 | 0.019 | -0.049 | 0.045 | -0.116 | 0.084 |
| 119.4 | A | 0.0802 -0.0236 -0.0327 | 0.018 | 0.002 | 0.003 | 0.002 | -0.007 | -0.005 | 0.007 |
| 120.1 | A | 0.0140 -0.0993 -0.0723 | 0.001 | 0.027 | 0.014 | 0.020 | -0.003 | -0.004 | 0.014 |
| 120.8 | A | 0.0906 -0.0482 -0.1863 | 0.022 | 0.006 | 0.094 | 0.024 | -0.046 | -0.012 | 0.041 |
| 123.0 | A | 0.3017 0.0697 0.0626 | 0.239 | 0.013 | 0.010 | 0.011 | 0.049 | 0.055 | 0.087 |
| 126.0 | A | -0.0727 -0.0496 -0.1603 | 0.013 | 0.006 | 0.064 | 0.020 | 0.029 | 0.009 | 0.028 |
| 160.8 | A | 0.0126 -0.1024 0.0635 | 0.000 | 0.016 | 0.006 | -0.010 | 0.001 | -0.002 | 0.008 |
| 162.2 | A | -0.0714 -0.0180 -0.0763 | 0.008 | 0.000 | 0.009 | 0.002 | 0.008 | 0.002 | 0.006 |
| 166.7 | A | -0.0805 0.0893 -0.0887 | 0.009 | 0.011 | 0.011 | -0.011 | 0.010 | -0.010 | 0.011 |
| 167.0 | A | 0.0407 -0.0735 0.0006 | 0.002 | 0.008 | 0.000 | 0.000 | 0.000 | -0.004 | 0.003 |
| 168.2 | A | -0.0221 0.0134 -0.0519 | 0.001 | 0.000 | 0.004 | -0.001 | 0.002 | 0.000 | 0.002 |
| 170.6 | A | 0.0248 -0.0466 0.0807 | 0.001 | 0.003 | 0.009 | -0.005 | 0.003 | -0.002 | 0.004 |
| 178.0 | A | -0.0422 -0.0856 0.0306 | 0.002 | 0.009 | 0.001 | -0.003 | -0.002 | 0.005 | 0.004 |
| 179.7 | A | -0.0027 -0.0427 0.0248 | 0.000 | 0.002 | 0.001 | -0.001 | 0.000 | 0.000 | 0.001 |
| 185.0 | A | 0.0032 0.0235 0.0037 | 0.000 | 0.001 | 0.000 | 0.000 | 0.000 | 0.000 | 0.000 |
| 211.8 | A | 0.0042 0.3177 -0.2003 | 0.000 | 0.089 | 0.036 | -0.056 | -0.001 | 0.001 | 0.042 |
| 213.4 | A | -0.4436 0.0442 0.3736 | 0.171 | 0.002 | 0.122 | 0.014 | -0.144 | -0.017 | 0.098 |
| 215.2 | A | 0.2207 -0.1121 -0.4566 | 0.042 | 0.011 | 0.179 | 0.044 | -0.086 | -0.021 | 0.077 |
| 217.9 | A | -0.1371 -0.4194 -0.1573 | 0.016 | 0.147 | 0.021 | 0.055 | 0.018 | 0.048 | 0.061 |
| 220.1 | A | -0.1633 0.4666 -0.0879 | 0.022 | 0.178 | 0.006 | -0.034 | 0.012 | -0.062 | 0.069 |
| 221.7 | A | -0.2610 -0.1216 -0.2543 | 0.055 | 0.012 | 0.052 | 0.025 | 0.054 | 0.026 | 0.040 |
| 224.7 | A | -0.2094 -0.0353 -0.3284 | 0.034 | 0.001 | 0.085 | 0.009 | 0.054 | 0.006 | 0.040 |
| 224.7 | A | -0.3837 -0.1251 -0.0573 | 0.116 | 0.012 | 0.003 | 0.006 | 0.017 | 0.038 | 0.044 |
| 227.1 | A | 0.1988 -0.1502 -0.1494 | 0.030 | 0.017 | 0.017 | 0.017 | -0.023 | -0.023 | 0.022 |
| 230.2 | A | -0.2115 0.2201 -0.0558 | 0.034 | 0.036 | 0.002 | -0.009 | 0.009 | -0.035 | 0.024 |
| 233.9 | A | -0.0196 -0.2374 0.2976 | 0.000 | 0.041 | 0.064 | -0.051 | -0.004 | 0.003 | 0.035 |
| 235.7 | A | -0.2194 -0.1202 -0.1562 | 0.034 | 0.010 | 0.017 | 0.013 | 0.024 | 0.019 | 0.021 |
| 238.2 | A | -0.0063 -0.2552 0.2030 | 0.000 | 0.046 | 0.029 | -0.036 | -0.001 | 0.001 | 0.025 |
| 240.9 | A | -0.0207 0.0242 -0.0748 | 0.000 | 0.000 | 0.004 | -0.001 | 0.001 | 0.000 | 0.002 |
| 244.2 | A | 0.0022 -0.0060 -0.0041 | 0.000 | 0.000 | 0.000 | 0.000 | 0.000 | 0.000 | 0.000 |
| 262.1 | A | -0.2070 -0.0012 0.0495 | 0.025 | 0.000 | 0.001 | 0.000 | -0.006 | 0.000 | 0.009 |
| 265.6 | A | 0.1842 -0.0881 0.1916 | 0.019 | 0.004 | 0.021 | -0.009 | 0.020 | -0.009 | 0.015 |

With ε∞, the static permittivity is:

```
 7.887  -0.312  -0.238
-0.312   6.286  -0.600
-0.238  -0.600   7.188
```

Its principal values are 5.91, 7.48 and 7.97, with a mean of 7.12, of which the lattice gives 39%. It is the value at fixed cell shape, harmonic and at 0 K.

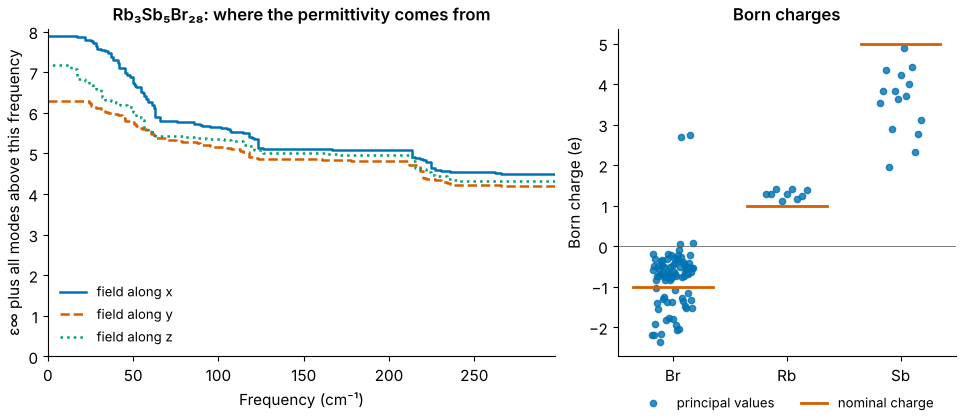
Left: the diagonal entries of the permittivity of polymorph S1 of Rb3Sb5Br28, as ε∞ plus what each real polar mode adds, summed from the highest mode down, so that they reach the static values at zero frequency. Right: the three principal values of the Born charge of each site, by element.

## Longitudinal modes

A long longitudinal wave of polarisation carries its own field, which stiffens it. For a wave along the unit vector q, the dynamical matrix gains 4π(e²/4πε₀) (q·p)(q·p)′/(V q·ε∞·q) between any two polar modes. The table has the polar modes' frequencies in cm⁻¹, in order, without that field and for waves along each axis. A row needn't be one mode throughout, since the field mixes them.

| No field | q along x | q along y | q along z |
| --- | --- | --- | --- |
| 13.7 | 13.7 | 13.7 | 13.8 |
| 17.3 | 17.3 | 17.3 | 17.6 |
| 22.0 | 22.1 | 22.0 | 22.1 |
| 24.4 | 24.4 | 24.5 | 24.5 |
| 25.1 | 25.1 | 25.2 | 25.1 |
| 26.6 | 26.6 | 26.7 | 26.7 |
| 28.2 | 28.3 | 28.2 | 28.2 |
| 28.7 | 28.9 | 28.7 | 28.7 |
| 31.2 | 31.2 | 31.3 | 31.4 |
| 31.8 | 31.8 | 31.8 | 32.0 |
| 33.2 | 33.2 | 33.2 | 33.2 |
| 33.8 | 33.8 | 33.9 | 34.0 |
| 35.3 | 35.4 | 35.4 | 35.3 |
| 37.3 | 37.5 | 37.3 | 37.3 |
| 37.9 | 37.9 | 37.9 | 37.9 |
| 38.4 | 38.5 | 38.5 | 38.5 |
| 39.8 | 39.9 | 39.8 | 39.9 |
| 40.9 | 41.0 | 41.0 | 40.9 |
| 41.7 | 41.9 | 41.7 | 41.7 |
| 42.4 | 42.4 | 42.4 | 42.6 |
| 43.7 | 43.7 | 43.9 | 43.7 |
| 45.4 | 45.7 | 45.7 | 45.4 |
| 46.2 | 46.2 | 46.2 | 46.3 |
| 46.7 | 46.9 | 46.7 | 46.7 |
| 47.7 | 47.7 | 47.7 | 47.7 |
| 48.0 | 48.1 | 48.0 | 48.0 |
| 49.8 | 50.2 | 49.9 | 50.1 |
| 50.7 | 50.7 | 50.8 | 50.7 |
| 51.3 | 51.5 | 51.3 | 51.3 |
| 51.9 | 52.0 | 52.1 | 52.4 |
| 54.4 | 54.7 | 54.6 | 54.4 |
| 55.2 | 55.3 | 55.2 | 55.2 |
| 55.5 | 55.6 | 55.7 | 55.6 |
| 56.2 | 56.5 | 56.2 | 57.2 |
| 57.7 | 57.9 | 57.8 | 57.7 |
| 58.7 | 59.1 | 58.8 | 59.4 |
| 60.4 | 60.4 | 60.8 | 60.4 |
| 60.9 | 61.1 | 60.9 | 61.0 |
| 62.0 | 62.2 | 62.8 | 62.0 |
| 62.8 | 64.3 | 62.8 | 63.6 |
| 66.0 | 67.3 | 66.1 | 66.1 |
| 69.0 | 69.1 | 69.2 | 69.0 |
| 72.6 | 72.6 | 72.6 | 72.6 |
| 74.5 | 74.6 | 74.5 | 74.5 |
| 75.0 | 75.0 | 75.2 | 75.0 |
| 75.5 | 75.5 | 75.6 | 75.5 |
| 76.8 | 76.9 | 76.9 | 76.8 |
| 78.6 | 78.6 | 78.6 | 78.7 |
| 79.7 | 79.7 | 79.7 | 79.8 |
| 81.3 | 81.3 | 81.3 | 81.3 |
| 82.6 | 82.6 | 82.6 | 82.6 |
| 84.9 | 84.9 | 84.9 | 84.9 |
| 85.5 | 85.7 | 85.5 | 85.6 |
| 87.4 | 87.4 | 87.5 | 87.5 |
| 89.0 | 89.3 | 89.3 | 89.0 |
| 90.4 | 90.5 | 90.5 | 90.4 |
| 92.7 | 92.9 | 92.7 | 92.7 |
| 95.0 | 95.0 | 95.3 | 95.1 |
| 96.1 | 96.1 | 96.2 | 96.1 |
| 100.4 | 100.4 | 100.4 | 100.4 |
| 100.9 | 100.9 | 100.9 | 100.9 |
| 101.5 | 101.7 | 101.6 | 101.5 |
| 103.1 | 103.2 | 103.2 | 103.2 |
| 104.4 | 104.4 | 104.4 | 104.4 |
| 105.0 | 105.1 | 105.1 | 105.0 |
| 107.1 | 107.4 | 107.1 | 107.2 |
| 107.6 | 107.8 | 107.7 | 107.6 |
| 108.3 | 108.3 | 108.3 | 108.3 |
| 109.6 | 109.6 | 109.7 | 109.7 |
| 110.5 | 110.6 | 110.6 | 110.5 |
| 112.5 | 112.5 | 112.9 | 112.6 |
| 114.6 | 114.7 | 114.7 | 115.3 |
| 115.8 | 115.8 | 115.8 | 115.8 |
| 117.9 | 118.6 | 119.1 | 118.1 |
| 119.4 | 119.6 | 119.5 | 119.4 |
| 120.1 | 120.1 | 120.6 | 120.2 |
| 120.8 | 121.0 | 121.2 | 122.0 |
| 123.0 | 125.6 | 123.4 | 123.3 |
| 126.0 | 127.7 | 126.1 | 127.2 |
| 160.8 | 160.8 | 161.0 | 160.9 |
| 162.2 | 162.3 | 162.2 | 162.4 |
| 166.7 | 166.9 | 166.8 | 166.9 |
| 167.0 | 167.1 | 167.2 | 167.0 |
| 168.2 | 168.2 | 168.2 | 168.3 |
| 170.6 | 170.6 | 170.7 | 170.8 |
| 178.0 | 178.0 | 178.1 | 178.0 |
| 179.7 | 179.7 | 179.7 | 179.7 |
| 185.0 | 185.0 | 185.0 | 185.0 |
| 211.8 | 211.8 | 212.6 | 211.9 |
| 213.4 | 214.6 | 213.5 | 214.0 |
| 215.2 | 216.4 | 215.2 | 217.4 |
| 217.9 | 218.2 | 218.8 | 219.0 |
| 220.1 | 220.4 | 221.6 | 220.3 |
| 221.7 | 222.4 | 224.1 | 222.7 |
| 224.7 | 224.7 | 224.7 | 224.7 |
| 224.7 | 226.6 | 225.9 | 226.6 |
| 227.1 | 229.1 | 228.0 | 229.0 |
| 230.2 | 233.0 | 231.6 | 230.4 |
| 233.9 | 233.9 | 235.1 | 235.2 |
| 235.7 | 238.2 | 236.4 | 237.0 |
| 238.2 | 239.1 | 240.9 | 240.6 |
| 240.9 | 241.0 | 243.3 | 243.0 |
| 244.2 | 244.2 | 244.2 | 244.2 |
| 262.1 | 262.9 | 262.1 | 262.1 |
| 265.6 | 266.7 | 265.8 | 266.6 |

The Lyddane–Sachs–Teller relation checks the bookkeeping: the product of the squared frequencies with the field, over that without it, has to equal ε(0)/ε∞ along q. Along x the product is 1.757, and 7.887/4.489 = 1.757. Along y the product is 1.494, and 6.286/4.206 = 1.494. Along z the product is 1.668, and 7.188/4.308 = 1.668.

Over all directions the highest polar vibration reaches 268 cm⁻¹, against 266 without the field.

## Error bars

The mean of ε∞ is 4.33 ± 0.02. Worked out again, it changes by 0.011 with ε∞ raised by the program's estimate of its error.

The mean static permittivity is 7.12 ± 0.04. Worked out again, it changes by 0.008 with every frequency raised by 0.09%, as the tests moved the first frozen mode, with its noise added in quadrature; by 0.030 with the Born charges raised by the program's estimate of their error; by 0.011 with ε∞ raised by the program's estimate of its error. In quadrature those give 0.032.

The error bars are numerical, and rounded up. They leave out the functional's own error, which is usually the larger, and all effects of temperature.

```
Our DFT code, r²SCAN, ε∞ and the Born charges: 36 atoms (P1 at rest), 3×3×3 k-points, 500 eV, 8 s on one NVIDIA H100 GPU
```

## Limits

The static value is harmonic, at 0 K and fixed cell shape, and leaves out any conduction by ions or electrons. The gap in r²SCAN is 0.91 eV. Such functionals usually make gaps too narrow, which makes ε∞ too high.
